# Raman spectra of a single crystal: Rb3Sb5Br28, polymorph S1

The nominal charges in Rb3Sb5Br28 are Rb +1, Sb +5 and Br -1.

The modes are from r²SCAN+rVV10, and the response to a field from r²SCAN, in our DFT code.

A single crystal shows a mode's Raman tensor entry by entry. With the laser polarised along i and the analyser along j, a line's area goes as the square of the entry ij, summed over a degenerate mode's partners, times (ν₀ − ν)⁴ (n + 1)/ν, as in a powder. The tensors are those calculated for the Raman spectrum, in the Cartesian axes of the relaxed cell, and are printed in its log.

The largest area is that of the mode at 180 cm⁻¹ (A) in the geometry zz, where the squared entry is 434.5844 Å⁴/amu. With that as 100, at 532 nm and 300 K, the areas are:

| cm⁻¹ | Symmetry | xx | yy | zz | yz | xz | xy |
| --- | --- | --- | --- | --- | --- | --- | --- |
| 13.7 | A | 1.5 | 8.3 | 1.5 | 3.7 | 4.1 | 0.4 |
| 17.3 | A | 2.7 | 0.0 | 1.8 | 0.1 | 3.6 | 8.7 |
| 22.0 | A | 0.0 | 1.1 | 0.0 | 4.0 | 0.1 | 3.2 |
| 24.4 | A | 0.0 | 1.4 | 0.3 | 1.1 | 0.6 | 1.6 |
| 25.1 | A | 2.2 | 0.0 | 0.0 | 1.1 | 0.0 | 0.3 |
| 26.6 | A | 0.0 | 6.1 | 0.0 | 1.3 | 1.3 | 1.1 |
| 28.2 | A | 0.0 | 3.7 | 0.0 | 8.8 | 1.8 | 0.4 |
| 28.7 | A | 3.1 | 1.5 | 0.1 | 0.1 | 3.3 | 0.2 |
| 31.2 | A | 0.2 | 1.1 | 0.7 | 0.3 | 1.4 | 0.1 |
| 31.8 | A | 0.3 | 0.0 | 1.7 | 0.0 | 0.1 | 0.5 |
| 33.2 | A | 0.2 | 0.0 | 0.7 | 0.7 | 0.0 | 5.7 |
| 33.8 | A | 2.7 | 2.9 | 0.1 | 0.4 | 0.4 | 2.8 |
| 35.3 | A | 1.1 | 3.8 | 1.7 | 2.3 | 0.0 | 0.1 |
| 37.3 | A | 9.6 | 1.7 | 3.3 | 4.8 | 5.1 | 0.0 |
| 37.9 | A | 5.3 | 0.4 | 0.1 | 0.3 | 0.5 | 1.3 |
| 38.4 | A | 0.1 | 2.8 | 3.4 | 0.0 | 0.0 | 0.9 |
| 39.8 | A | 0.0 | 0.4 | 0.0 | 1.3 | 0.0 | 0.2 |
| 40.9 | A | 1.4 | 0.0 | 0.1 | 4.8 | 0.8 | 0.9 |
| 41.7 | A | 0.2 | 0.7 | 0.7 | 0.0 | 0.0 | 0.1 |
| 42.4 | A | 6.4 | 2.7 | 0.7 | 0.2 | 0.7 | 0.1 |
| 43.7 | A | 1.1 | 0.1 | 1.1 | 1.1 | 0.1 | 0.7 |
| 45.4 | A | 0.0 | 1.8 | 2.6 | 3.6 | 0.2 | 0.3 |
| 46.2 | A | 1.4 | 3.7 | 6.2 | 1.6 | 0.3 | 4.2 |
| 46.7 | A | 2.7 | 0.8 | 4.4 | 0.5 | 0.1 | 0.2 |
| 47.7 | A | 3.4 | 0.5 | 0.1 | 0.1 | 2.3 | 0.4 |
| 48.0 | A | 0.1 | 3.8 | 0.3 | 0.2 | 0.5 | 0.0 |
| 49.8 | A | 0.0 | 0.0 | 0.4 | 0.1 | 0.1 | 0.0 |
| 50.7 | A | 0.1 | 1.2 | 0.2 | 1.0 | 0.1 | 0.5 |
| 51.3 | A | 1.6 | 1.3 | 0.5 | 0.1 | 0.4 | 1.1 |
| 51.9 | A | 0.8 | 0.2 | 2.0 | 1.0 | 0.3 | 0.3 |
| 54.4 | A | 0.3 | 0.5 | 2.2 | 0.6 | 0.0 | 0.8 |
| 55.2 | A | 0.0 | 0.1 | 0.2 | 0.5 | 0.1 | 0.0 |
| 55.5 | A | 0.0 | 1.9 | 0.0 | 2.9 | 0.0 | 0.3 |
| 56.2 | A | 0.0 | 0.1 | 0.0 | 0.1 | 0.2 | 0.0 |
| 57.7 | A | 0.4 | 1.1 | 0.1 | 1.0 | 0.8 | 0.2 |
| 58.7 | A | 0.0 | 2.5 | 0.1 | 0.4 | 0.1 | 0.1 |
| 60.4 | A | 0.0 | 0.3 | 1.0 | 0.1 | 0.1 | 0.1 |
| 60.9 | A | 1.1 | 0.6 | 3.0 | 0.3 | 2.0 | 2.0 |
| 62.0 | A | 0.0 | 0.0 | 1.4 | 0.1 | 0.2 | 1.0 |
| 62.8 | A | 2.2 | 0.8 | 0.3 | 0.0 | 0.5 | 0.0 |
| 66.0 | A | 0.8 | 0.7 | 0.0 | 0.2 | 0.0 | 0.9 |
| 69.0 | A | 2.7 | 2.4 | 0.9 | 0.3 | 0.2 | 0.0 |
| 72.6 | A | 0.0 | 0.2 | 0.0 | 0.0 | 0.0 | 0.3 |
| 74.5 | A | 0.1 | 0.1 | 0.4 | 0.1 | 0.0 | 0.2 |
| 75.0 | A | 0.5 | 0.7 | 0.0 | 0.5 | 0.6 | 0.1 |
| 75.5 | A | 0.7 | 1.4 | 0.6 | 1.8 | 0.2 | 0.0 |
| 76.8 | A | 0.2 | 0.0 | 0.2 | 0.0 | 0.0 | 0.1 |
| 78.6 | A | 0.7 | 0.7 | 1.1 | 2.7 | 0.2 | 0.0 |
| 79.7 | A | 0.5 | 0.2 | 0.0 | 0.0 | 0.0 | 0.1 |
| 81.3 | A | 0.7 | 1.2 | 0.8 | 0.2 | 0.0 | 0.3 |
| 82.6 | A | 0.8 | 0.1 | 0.2 | 0.6 | 0.0 | 0.0 |
| 84.9 | A | 0.0 | 0.0 | 0.0 | 0.0 | 0.3 | 0.2 |
| 85.5 | A | 1.5 | 0.0 | 0.0 | 0.2 | 0.0 | 0.1 |
| 87.4 | A | 0.6 | 1.0 | 0.1 | 0.1 | 0.9 | 0.1 |
| 89.0 | A | 0.1 | 0.3 | 0.3 | 0.3 | 0.2 | 0.4 |
| 90.4 | A | 0.2 | 0.7 | 0.0 | 0.1 | 0.0 | 0.2 |
| 92.7 | A | 0.2 | 0.4 | 0.2 | 0.0 | 0.0 | 0.5 |
| 95.0 | A | 0.3 | 0.1 | 0.2 | 0.0 | 0.1 | 0.0 |
| 96.1 | A | 2.0 | 1.9 | 1.8 | 0.8 | 0.3 | 0.4 |
| 100.4 | A | 0.3 | 0.3 | 0.1 | 0.0 | 0.1 | 0.0 |
| 100.9 | A | 0.6 | 0.9 | 1.1 | 0.3 | 0.7 | 0.1 |
| 101.5 | A | 0.1 | 0.1 | 0.0 | 0.1 | 0.3 | 0.0 |
| 103.1 | A | 0.0 | 0.1 | 0.0 | 0.0 | 2.7 | 4.0 |
| 104.4 | A | 0.4 | 5.2 | 6.0 | 0.2 | 0.0 | 0.1 |
| 105.0 | A | 1.3 | 1.4 | 0.8 | 0.7 | 1.8 | 0.9 |
| 107.1 | A | 1.5 | 0.1 | 0.1 | 0.1 | 0.0 | 0.3 |
| 107.6 | A | 0.2 | 1.4 | 0.3 | 0.0 | 1.7 | 2.4 |
| 108.3 | A | 0.1 | 3.5 | 3.6 | 0.1 | 0.2 | 0.0 |
| 109.6 | A | 3.0 | 1.2 | 1.7 | 0.5 | 0.1 | 0.0 |
| 110.5 | A | 0.8 | 0.6 | 0.1 | 0.0 | 0.7 | 1.6 |
| 112.5 | A | 0.8 | 0.4 | 0.5 | 0.9 | 0.0 | 0.3 |
| 114.6 | A | 1.6 | 0.3 | 0.5 | 0.5 | 0.0 | 0.2 |
| 115.8 | A | 0.4 | 0.9 | 0.4 | 0.2 | 0.4 | 0.4 |
| 117.9 | A | 0.3 | 1.6 | 1.9 | 4.0 | 0.6 | 1.5 |
| 119.4 | A | 0.0 | 0.0 | 0.0 | 0.1 | 0.2 | 0.4 |
| 120.1 | A | 1.1 | 0.2 | 2.1 | 0.2 | 0.0 | 0.0 |
| 120.8 | A | 0.1 | 0.0 | 0.3 | 0.1 | 0.0 | 0.2 |
| 123.0 | A | 1.8 | 0.7 | 0.3 | 0.2 | 0.7 | 0.8 |
| 126.0 | A | 1.5 | 0.5 | 0.2 | 0.9 | 0.4 | 0.4 |
| 160.8 | A | 3.6 | 2.3 | 2.0 | 1.2 | 0.0 | 0.0 |
| 162.2 | A | 0.6 | 0.2 | 0.4 | 0.0 | 3.8 | 1.7 |
| 166.7 | A | 0.7 | 1.7 | 3.0 | 1.9 | 0.1 | 0.0 |
| 167.0 | A | 4.7 | 1.7 | 4.1 | 0.5 | 0.1 | 0.3 |
| 168.2 | A | 4.8 | 3.1 | 5.1 | 0.1 | 0.6 | 0.0 |
| 170.6 | A | 0.1 | 0.0 | 0.1 | 0.0 | 1.0 | 1.3 |
| 178.0 | A | 0.5 | 4.6 | 17.7 | 12.0 | 2.6 | 0.7 |
| 179.7 | A | 75.2 | 92.4 | 100.0 | 9.3 | 0.0 | 1.4 |
| 185.0 | A | 58.4 | 43.1 | 44.9 | 0.6 | 1.3 | 0.1 |
| 211.8 | A | 0.1 | 0.2 | 1.6 | 0.4 | 0.3 | 0.0 |
| 213.4 | A | 0.1 | 0.0 | 0.9 | 0.2 | 1.0 | 1.1 |
| 215.2 | A | 2.2 | 0.8 | 0.4 | 1.3 | 0.1 | 0.0 |
| 217.9 | A | 0.2 | 0.4 | 0.1 | 0.2 | 0.8 | 0.0 |
| 220.1 | A | 0.1 | 0.1 | 0.0 | 0.3 | 0.0 | 0.0 |
| 221.7 | A | 0.0 | 0.1 | 0.4 | 0.4 | 0.1 | 0.0 |
| 224.7 | A | 0.3 | 0.1 | 0.1 | 0.4 | 0.1 | 0.1 |
| 224.7 | A | 0.5 | 0.2 | 0.0 | 0.0 | 0.0 | 0.0 |
| 227.1 | A | 3.9 | 0.3 | 0.4 | 0.0 | 0.0 | 0.0 |
| 230.2 | A | 0.5 | 0.9 | 0.6 | 0.1 | 0.0 | 0.1 |
| 233.9 | A | 0.3 | 0.0 | 0.1 | 0.0 | 0.1 | 0.0 |
| 235.7 | A | 3.9 | 3.7 | 6.2 | 0.5 | 0.0 | 0.2 |
| 238.2 | A | 0.5 | 0.3 | 0.0 | 0.5 | 0.6 | 0.1 |
| 240.9 | A | 0.0 | 1.1 | 2.2 | 0.8 | 0.0 | 0.3 |
| 244.2 | A | 0.4 | 0.2 | 0.5 | 0.1 | 0.5 | 0.2 |
| 262.1 | A | 17.4 | 0.1 | 0.0 | 0.2 | 0.7 | 0.2 |
| 265.6 | A | 7.9 | 1.2 | 0.7 | 0.5 | 0.5 | 0.2 |

The polar modes' values are for transverse waves, and a geometry that makes a longitudinal or an oblique wave would shift them.

The Raman tensors are static ones, which hold for a laser well below the crystal's electronic transitions. On its k-mesh, r²SCAN+rVV10 gives a gap of 0.88 eV and a smallest direct gap of 0.99 eV. The r²SCAN run for the field gives a gap of 0.91 eV on its own mesh. The laser's 2.33 eV is above every gap calculated here, so the crystal is likely to absorb the light and scatter it resonantly.

These gaps are only a guide to where absorption starts, since semilocal functionals tend to make gaps too small, a k-mesh can miss the band edges, and excitons are left out. The modes' frequencies and symmetries don't depend on the laser, but the strengths are those of scattering far from resonance, and a spectrum measured with this laser may have different ones.

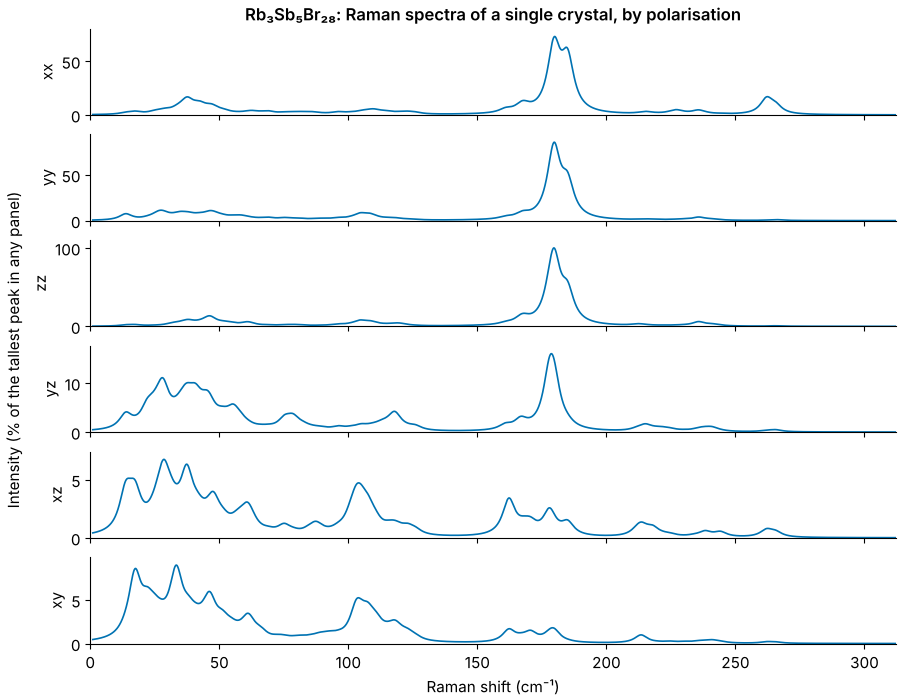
The Raman spectra of a single crystal of polymorph S1 of Rb3Sb5Br28 at 532 nm and 300 K, with resonance left out. Each panel's two letters are the Cartesian axes along which the incoming and the scattered light are polarised, and each has its own scale. Lines are drawn 6 cm⁻¹ wide.
